# The melt: density, structure, diffusion, conductivity and viscosity: Mn2Cu2Sn2O9, polymorph F1

The nominal charges in Mn2Cu2Sn2O9 are Mn +4, Cu +1, Sn +4 and O -2.

Classical molecular dynamics of the melt in a learned interatomic potential, with diffusion from mean squared displacements and viscosity from the Green–Kubo relation. A melt has no memory of a polymorph, so this holds for the composition. The box holds 360 atoms for 82 ps, so the melt cannot part into two liquids or lose a gas as a real one might, and diffusion in so small a box is somewhat too slow. The nuclei are classical, and the potential has no explicit electrons.

A box of 360 atoms was melted at 2760 K and drawn out into a cube. Copies were run at 1.05, 1.2 and 1.35 times 2060 K, from which a slab of polymorph F1 showed signs of melting beside its melt in the runs on the crystal. The melting point may lie well below that. Each settled for 12 ps and was measured for 20 ps at zero pressure, and then ran for 50 ps at its mean volume with a weak thermostat. The time step was 2 fs.

A run is left out if it swelled to over 2.5 times the volume of the crystal at rest, as when something boils off, or if its volume drifted steadily by over 6% from the first three tenths of the measured stretch to the last three. So is any run hotter than one that swelled.

| T (K) | Volume over the crystal's | Drift (%) | Kept |
| --- | --- | --- | --- |
| 2160 | 1.24 ± 0.01 | 0.5 | yes |
| 2470 | 1.30 ± 0.01 | -1.5 | yes |
| 2780 | 1.37 ± 0.05 | 1.8 | yes |

## Density and heat capacity

The enthalpy is measured from the crystal at rest, whose volume is 10.85 Å³ per atom. Errors are from five blocks, and are doubled, since a melt's blocks are correlated. The density is 1.66054 × 41.225/V, where 41.225 is the mean atomic mass.

| T set (K) | T found (K) | Enthalpy (meV/atom) | V (Å³/atom) | Density (g/cm³) |
| --- | --- | --- | --- | --- |
| 2160 | 2121 | 883.4 ± 4.8 | 13.43 ± 0.04 | 5.096 ± 0.013 |
| 2470 | 2478 | 1038.7 ± 11.8 | 14.06 ± 0.14 | 4.868 ± 0.048 |
| 2780 | 2773 | 1170.0 ± 11.6 | 14.90 ± 0.49 | 4.594 ± 0.152 |

A melt that is still settling, or boiling, shows a drift. These are successive tenths of each measured stretch, as the enthalpy and V.

| Tenth | 2160 K | 2470 K | 2780 K |
| --- | --- | --- | --- |
| 1 | 897.1, 13.44 | 1034.5, 14.18 | 1183.8, 14.56 |
| 2 | 871.9, 13.33 | 1016.6, 14.12 | 1163.5, 14.72 |
| 3 | 878.9, 13.41 | 1022.9, 14.26 | 1147.1, 14.36 |
| 4 | 871.1, 13.58 | 1051.4, 13.91 | 1159.5, 14.48 |
| 5 | 894.5, 13.54 | 1054.3, 14.30 | 1180.2, 14.85 |
| 6 | 870.1, 13.29 | 1059.2, 14.14 | 1189.5, 15.62 |
| 7 | 875.6, 13.35 | 1038.2, 13.82 | 1191.1, 16.01 |
| 8 | 897.0, 13.52 | 1016.6, 13.79 | 1164.8, 15.40 |
| 9 | 895.3, 13.42 | 1030.5, 14.01 | 1163.5, 14.43 |
| 10 | 882.8, 13.46 | 1062.7, 14.11 | 1157.1, 14.59 |

A straight line's slope is Σ (T − T̄) y / Σ (T − T̄)², with the temperatures found, and its error is from the points' errors or their scatter, whichever is larger. With y = ln V the expansion is 33.72/213193 = 158 ± 49 × 10⁻⁶/K, and with y the enthalpy the heat capacity is 93669/213193 = 0.4394 meV/K per atom, or 5.10 ± 0.22 k.

## Structure

g(r) is the density of one element's atoms at a distance r from another's, over their mean density. It was gathered in steps of 0.05 Å, and is printed in steps of 0.1 Å from the first that isn't empty.

At 2160 K:

| r (Å) | O–O | O–Mn | O–Cu | O–Sn | Mn–Mn | Mn–Cu | Mn–Sn | Cu–Cu | Cu–Sn | Sn–Sn |
| --- | --- | --- | --- | --- | --- | --- | --- | --- | --- | --- |
| 1.15 | 0.02 | 0 | 0 | 0 | 0 | 0 | 0 | 0 | 0 | 0 |
| 1.25 | 0.05 | 0 | 0 | 0 | 0 | 0 | 0 | 0 | 0 | 0 |
| 1.35 | 0.05 | 0 | 0 | 0 | 0 | 0 | 0 | 0 | 0 | 0 |
| 1.45 | 0.02 | 0 | 0 | 0 | 0 | 0 | 0 | 0 | 0 | 0 |
| 1.55 | 0.02 | 0.16 | 0.02 | 0 | 0 | 0 | 0 | 0 | 0 | 0 |
| 1.65 | 0.01 | 1.02 | 0.46 | 0 | 0 | 0 | 0 | 0 | 0 | 0 |
| 1.75 | 0 | 2.93 | 1.97 | 0.26 | 0 | 0 | 0 | 0 | 0 | 0 |
| 1.85 | 0 | 4.27 | 3.36 | 2.29 | 0 | 0 | 0 | 0.01 | 0 | 0 |
| 1.95 | 0.01 | 4.06 | 3.43 | 5.27 | 0 | 0 | 0 | 0.01 | 0 | 0 |
| 2.05 | 0.02 | 3.05 | 2.55 | 5.62 | 0 | 0 | 0 | 0.02 | 0 | 0 |
| 2.15 | 0.07 | 2.12 | 1.68 | 3.68 | 0 | 0.01 | 0 | 0.12 | 0 | 0 |
| 2.25 | 0.22 | 1.37 | 1.21 | 2.07 | 0.01 | 0.05 | 0 | 0.32 | 0.01 | 0 |
| 2.35 | 0.50 | 0.96 | 0.90 | 1.10 | 0.02 | 0.17 | 0 | 0.42 | 0.03 | 0 |
| 2.45 | 0.90 | 0.65 | 0.72 | 0.71 | 0.07 | 0.30 | 0 | 0.66 | 0.07 | 0 |
| 2.55 | 1.35 | 0.52 | 0.63 | 0.46 | 0.30 | 0.60 | 0.03 | 0.89 | 0.12 | 0 |
| 2.65 | 1.64 | 0.42 | 0.58 | 0.36 | 0.48 | 0.92 | 0.08 | 1.19 | 0.30 | 0 |
| 2.75 | 1.87 | 0.40 | 0.58 | 0.29 | 0.92 | 1.32 | 0.28 | 1.44 | 0.61 | 0.02 |
| 2.85 | 1.86 | 0.37 | 0.61 | 0.28 | 1.25 | 1.65 | 0.58 | 1.43 | 1.02 | 0.14 |
| 2.95 | 1.80 | 0.38 | 0.59 | 0.29 | 1.62 | 1.88 | 1.08 | 1.53 | 1.43 | 0.45 |
| 3.05 | 1.66 | 0.43 | 0.62 | 0.32 | 1.77 | 1.96 | 1.48 | 1.53 | 1.73 | 0.93 |
| 3.15 | 1.50 | 0.44 | 0.65 | 0.34 | 1.87 | 1.91 | 1.84 | 1.59 | 1.94 | 1.42 |
| 3.25 | 1.36 | 0.52 | 0.74 | 0.41 | 1.75 | 1.90 | 1.97 | 1.50 | 2.06 | 1.86 |
| 3.35 | 1.21 | 0.59 | 0.75 | 0.48 | 1.83 | 1.83 | 2.03 | 1.44 | 2.02 | 2.18 |
| 3.45 | 1.10 | 0.65 | 0.82 | 0.55 | 1.78 | 1.74 | 1.98 | 1.38 | 1.99 | 2.21 |
| 3.55 | 1.05 | 0.75 | 0.86 | 0.64 | 1.79 | 1.55 | 1.91 | 1.24 | 1.86 | 2.23 |
| 3.65 | 1.01 | 0.83 | 0.89 | 0.70 | 1.39 | 1.38 | 1.85 | 1.01 | 1.68 | 2.13 |
| 3.75 | 0.96 | 0.91 | 0.97 | 0.82 | 1.26 | 1.20 | 1.58 | 0.90 | 1.44 | 1.90 |
| 3.85 | 0.91 | 0.99 | 1.01 | 0.91 | 1.09 | 1.08 | 1.29 | 0.91 | 1.21 | 1.58 |
| 3.95 | 0.85 | 1.09 | 1.08 | 1.00 | 0.95 | 0.94 | 1.09 | 0.89 | 1.01 | 1.30 |
| 4.05 | 0.80 | 1.17 | 1.13 | 1.09 | 0.83 | 0.83 | 0.87 | 0.79 | 1.01 | 0.97 |
| 4.15 | 0.75 | 1.25 | 1.18 | 1.20 | 0.72 | 0.80 | 0.79 | 0.71 | 0.84 | 0.76 |
| 4.25 | 0.73 | 1.32 | 1.22 | 1.26 | 0.65 | 0.73 | 0.67 | 0.69 | 0.73 | 0.66 |
| 4.35 | 0.70 | 1.35 | 1.27 | 1.34 | 0.67 | 0.70 | 0.65 | 0.67 | 0.74 | 0.54 |
| 4.45 | 0.72 | 1.35 | 1.28 | 1.39 | 0.64 | 0.71 | 0.61 | 0.68 | 0.70 | 0.55 |
| 4.55 | 0.74 | 1.32 | 1.24 | 1.41 | 0.56 | 0.73 | 0.64 | 0.68 | 0.71 | 0.49 |
| 4.65 | 0.76 | 1.26 | 1.22 | 1.37 | 0.64 | 0.72 | 0.59 | 0.73 | 0.73 | 0.51 |
| 4.75 | 0.82 | 1.23 | 1.19 | 1.35 | 0.69 | 0.75 | 0.67 | 0.74 | 0.72 | 0.54 |
| 4.85 | 0.89 | 1.17 | 1.12 | 1.24 | 0.73 | 0.77 | 0.66 | 0.80 | 0.79 | 0.58 |
| 4.95 | 0.96 | 1.08 | 1.06 | 1.19 | 0.78 | 0.81 | 0.72 | 0.86 | 0.80 | 0.66 |
| 5.05 | 1.02 | 1.04 | 1.03 | 1.11 | 0.87 | 0.87 | 0.78 | 0.91 | 0.80 | 0.68 |
| 5.15 | 1.08 | 1.00 | 0.99 | 1.05 | 0.89 | 0.91 | 0.83 | 0.93 | 0.88 | 0.75 |
| 5.25 | 1.12 | 0.93 | 0.95 | 0.99 | 0.93 | 0.99 | 0.86 | 0.96 | 0.92 | 0.80 |
| 5.35 | 1.16 | 0.91 | 0.93 | 0.93 | 1.05 | 1.03 | 0.96 | 1.01 | 0.99 | 0.87 |
| 5.45 | 1.18 | 0.86 | 0.89 | 0.89 | 1.06 | 1.11 | 1.02 | 1.00 | 1.10 | 0.98 |
| 5.55 | 1.18 | 0.86 | 0.87 | 0.85 | 1.10 | 1.10 | 1.09 | 1.07 | 1.07 | 1.05 |
| 5.65 | 1.18 | 0.83 | 0.87 | 0.82 | 1.22 | 1.13 | 1.12 | 1.10 | 1.11 | 1.10 |
| 5.75 | 1.15 | 0.81 | 0.84 | 0.78 | 1.20 | 1.17 | 1.17 | 1.15 | 1.11 | 1.16 |
| 5.85 | 1.12 | 0.82 | 0.86 | 0.79 | 1.24 | 1.13 | 1.23 | 1.14 | 1.16 | 1.22 |
| 5.95 | 1.11 | 0.84 | 0.87 | 0.80 | 1.23 | 1.16 | 1.21 | 1.13 | 1.16 | 1.25 |

At 2470 K:

| r (Å) | O–O | O–Mn | O–Cu | O–Sn | Mn–Mn | Mn–Cu | Mn–Sn | Cu–Cu | Cu–Sn | Sn–Sn |
| --- | --- | --- | --- | --- | --- | --- | --- | --- | --- | --- |
| 1.15 | 0.06 | 0 | 0 | 0 | 0 | 0 | 0 | 0 | 0 | 0 |
| 1.25 | 0.10 | 0 | 0 | 0 | 0 | 0 | 0 | 0 | 0 | 0 |
| 1.35 | 0.07 | 0 | 0 | 0 | 0 | 0 | 0 | 0 | 0 | 0 |
| 1.45 | 0.05 | 0.01 | 0 | 0 | 0 | 0 | 0 | 0 | 0 | 0 |
| 1.55 | 0.03 | 0.27 | 0.05 | 0 | 0 | 0 | 0 | 0 | 0 | 0 |
| 1.65 | 0.02 | 1.36 | 0.60 | 0.01 | 0 | 0 | 0 | 0 | 0 | 0 |
| 1.75 | 0.01 | 3.15 | 2.07 | 0.37 | 0 | 0 | 0 | 0 | 0 | 0 |
| 1.85 | 0.01 | 4.06 | 3.17 | 2.59 | 0 | 0 | 0 | 0 | 0 | 0 |
| 1.95 | 0.01 | 3.76 | 3.12 | 5.19 | 0 | 0 | 0 | 0 | 0 | 0 |
| 2.05 | 0.04 | 2.99 | 2.41 | 5.27 | 0 | 0.01 | 0 | 0.03 | 0 | 0 |
| 2.15 | 0.10 | 2.06 | 1.68 | 3.49 | 0.01 | 0.02 | 0 | 0.13 | 0 | 0 |
| 2.25 | 0.26 | 1.39 | 1.22 | 2.15 | 0.02 | 0.09 | 0 | 0.34 | 0.01 | 0 |
| 2.35 | 0.52 | 0.93 | 0.94 | 1.25 | 0.04 | 0.26 | 0 | 0.58 | 0.05 | 0 |
| 2.45 | 0.89 | 0.73 | 0.73 | 0.77 | 0.12 | 0.36 | 0.01 | 0.80 | 0.11 | 0 |
| 2.55 | 1.26 | 0.55 | 0.70 | 0.53 | 0.27 | 0.74 | 0.03 | 0.94 | 0.23 | 0 |
| 2.65 | 1.57 | 0.46 | 0.66 | 0.41 | 0.56 | 1.08 | 0.16 | 1.22 | 0.42 | 0.01 |
| 2.75 | 1.71 | 0.43 | 0.62 | 0.36 | 0.91 | 1.33 | 0.30 | 1.28 | 0.68 | 0.07 |
| 2.85 | 1.77 | 0.41 | 0.61 | 0.32 | 1.32 | 1.58 | 0.62 | 1.50 | 1.11 | 0.16 |
| 2.95 | 1.71 | 0.44 | 0.63 | 0.33 | 1.48 | 1.70 | 1.07 | 1.64 | 1.33 | 0.57 |
| 3.05 | 1.61 | 0.46 | 0.67 | 0.36 | 1.83 | 1.77 | 1.46 | 1.48 | 1.68 | 0.91 |
| 3.15 | 1.50 | 0.48 | 0.70 | 0.40 | 1.77 | 1.85 | 1.77 | 1.44 | 1.87 | 1.54 |
| 3.25 | 1.37 | 0.52 | 0.72 | 0.42 | 1.81 | 1.77 | 1.90 | 1.52 | 1.89 | 1.83 |
| 3.35 | 1.26 | 0.61 | 0.75 | 0.50 | 1.78 | 1.69 | 1.90 | 1.36 | 1.96 | 1.90 |
| 3.45 | 1.15 | 0.66 | 0.80 | 0.55 | 1.64 | 1.59 | 1.93 | 1.19 | 1.78 | 2.14 |
| 3.55 | 1.10 | 0.74 | 0.85 | 0.62 | 1.71 | 1.51 | 1.91 | 1.13 | 1.74 | 2.21 |
| 3.65 | 1.05 | 0.83 | 0.88 | 0.69 | 1.37 | 1.33 | 1.65 | 1.01 | 1.57 | 2.07 |
| 3.75 | 0.97 | 0.91 | 0.93 | 0.76 | 1.24 | 1.21 | 1.56 | 1.04 | 1.41 | 1.88 |
| 3.85 | 0.94 | 1.00 | 1.01 | 0.91 | 1.11 | 1.08 | 1.31 | 0.95 | 1.23 | 1.75 |
| 3.95 | 0.88 | 1.03 | 1.06 | 1.02 | 0.97 | 0.96 | 1.06 | 0.87 | 1.11 | 1.38 |
| 4.05 | 0.82 | 1.14 | 1.09 | 1.06 | 0.87 | 0.91 | 0.95 | 0.78 | 0.96 | 1.12 |
| 4.15 | 0.78 | 1.22 | 1.14 | 1.11 | 0.74 | 0.87 | 0.82 | 0.72 | 0.86 | 0.80 |
| 4.25 | 0.77 | 1.28 | 1.20 | 1.21 | 0.68 | 0.84 | 0.71 | 0.76 | 0.79 | 0.72 |
| 4.35 | 0.74 | 1.29 | 1.22 | 1.32 | 0.66 | 0.78 | 0.65 | 0.71 | 0.75 | 0.62 |
| 4.45 | 0.75 | 1.33 | 1.25 | 1.37 | 0.70 | 0.78 | 0.65 | 0.71 | 0.77 | 0.63 |
| 4.55 | 0.74 | 1.28 | 1.23 | 1.37 | 0.70 | 0.82 | 0.65 | 0.78 | 0.76 | 0.57 |
| 4.65 | 0.78 | 1.26 | 1.22 | 1.35 | 0.67 | 0.83 | 0.68 | 0.76 | 0.75 | 0.59 |
| 4.75 | 0.83 | 1.21 | 1.16 | 1.32 | 0.76 | 0.76 | 0.65 | 0.78 | 0.75 | 0.64 |
| 4.85 | 0.88 | 1.18 | 1.11 | 1.28 | 0.76 | 0.83 | 0.72 | 0.83 | 0.78 | 0.60 |
| 4.95 | 0.94 | 1.11 | 1.07 | 1.21 | 0.78 | 0.88 | 0.73 | 0.83 | 0.83 | 0.62 |
| 5.05 | 0.99 | 1.07 | 1.06 | 1.16 | 0.87 | 0.90 | 0.80 | 0.86 | 0.84 | 0.71 |
| 5.15 | 1.04 | 1.01 | 1.02 | 1.05 | 0.87 | 0.90 | 0.82 | 0.86 | 0.87 | 0.75 |
| 5.25 | 1.07 | 0.96 | 0.97 | 1.00 | 0.92 | 1.02 | 0.87 | 0.99 | 0.93 | 0.78 |
| 5.35 | 1.13 | 0.92 | 0.95 | 0.94 | 1.01 | 1.04 | 0.95 | 0.95 | 0.95 | 0.85 |
| 5.45 | 1.13 | 0.90 | 0.91 | 0.91 | 1.00 | 1.05 | 1.00 | 0.97 | 1.01 | 0.93 |
| 5.55 | 1.15 | 0.87 | 0.90 | 0.88 | 1.06 | 1.08 | 1.06 | 0.97 | 1.09 | 1.06 |
| 5.65 | 1.14 | 0.85 | 0.90 | 0.84 | 1.09 | 1.12 | 1.11 | 1.03 | 1.08 | 1.05 |
| 5.75 | 1.14 | 0.85 | 0.87 | 0.82 | 1.16 | 1.10 | 1.14 | 1.07 | 1.11 | 1.11 |
| 5.85 | 1.12 | 0.86 | 0.87 | 0.85 | 1.18 | 1.19 | 1.19 | 1.04 | 1.13 | 1.20 |
| 5.95 | 1.10 | 0.86 | 0.89 | 0.83 | 1.15 | 1.15 | 1.19 | 1.13 | 1.16 | 1.20 |

At 2780 K:

| r (Å) | O–O | O–Mn | O–Cu | O–Sn | Mn–Mn | Mn–Cu | Mn–Sn | Cu–Cu | Cu–Sn | Sn–Sn |
| --- | --- | --- | --- | --- | --- | --- | --- | --- | --- | --- |
| 1.15 | 0.11 | 0 | 0 | 0 | 0 | 0 | 0 | 0 | 0 | 0 |
| 1.25 | 0.23 | 0 | 0 | 0 | 0 | 0 | 0 | 0 | 0 | 0 |
| 1.35 | 0.13 | 0 | 0 | 0 | 0 | 0 | 0 | 0 | 0 | 0 |
| 1.45 | 0.08 | 0.03 | 0 | 0 | 0 | 0 | 0 | 0 | 0 | 0 |
| 1.55 | 0.04 | 0.43 | 0.07 | 0 | 0 | 0 | 0 | 0 | 0 | 0 |
| 1.65 | 0.02 | 1.58 | 0.73 | 0.02 | 0 | 0 | 0 | 0 | 0 | 0 |
| 1.75 | 0.02 | 3.22 | 2.15 | 0.52 | 0 | 0 | 0 | 0 | 0 | 0 |
| 1.85 | 0.01 | 3.88 | 3.14 | 2.85 | 0 | 0 | 0 | 0 | 0 | 0 |
| 1.95 | 0.02 | 3.62 | 2.91 | 5.22 | 0 | 0 | 0 | 0.01 | 0 | 0 |
| 2.05 | 0.04 | 2.85 | 2.29 | 5.08 | 0 | 0 | 0 | 0.11 | 0 | 0 |
| 2.15 | 0.12 | 2.08 | 1.65 | 3.53 | 0 | 0.03 | 0 | 0.20 | 0.01 | 0 |
| 2.25 | 0.27 | 1.39 | 1.22 | 2.06 | 0.02 | 0.08 | 0 | 0.47 | 0.03 | 0 |
| 2.35 | 0.50 | 1.06 | 0.95 | 1.22 | 0.05 | 0.25 | 0 | 0.71 | 0.09 | 0 |
| 2.45 | 0.85 | 0.76 | 0.85 | 0.82 | 0.12 | 0.54 | 0.02 | 1.06 | 0.17 | 0 |
| 2.55 | 1.19 | 0.60 | 0.72 | 0.58 | 0.34 | 0.79 | 0.06 | 1.05 | 0.34 | 0 |
| 2.65 | 1.45 | 0.52 | 0.67 | 0.45 | 0.55 | 1.08 | 0.13 | 1.25 | 0.56 | 0.03 |
| 2.75 | 1.62 | 0.48 | 0.64 | 0.40 | 0.86 | 1.28 | 0.38 | 1.46 | 0.81 | 0.10 |
| 2.85 | 1.67 | 0.48 | 0.64 | 0.35 | 1.29 | 1.41 | 0.66 | 1.44 | 1.15 | 0.27 |
| 2.95 | 1.68 | 0.46 | 0.64 | 0.38 | 1.50 | 1.64 | 1.05 | 1.40 | 1.44 | 0.62 |
| 3.05 | 1.61 | 0.48 | 0.68 | 0.38 | 1.71 | 1.74 | 1.37 | 1.39 | 1.57 | 1.00 |
| 3.15 | 1.48 | 0.53 | 0.72 | 0.43 | 1.86 | 1.64 | 1.58 | 1.41 | 1.83 | 1.50 |
| 3.25 | 1.40 | 0.58 | 0.72 | 0.45 | 1.85 | 1.73 | 1.81 | 1.42 | 1.84 | 1.73 |
| 3.35 | 1.29 | 0.60 | 0.80 | 0.50 | 1.78 | 1.55 | 1.89 | 1.45 | 1.87 | 1.98 |
| 3.45 | 1.22 | 0.69 | 0.80 | 0.56 | 1.67 | 1.51 | 1.89 | 1.22 | 1.86 | 2.22 |
| 3.55 | 1.14 | 0.74 | 0.83 | 0.62 | 1.64 | 1.41 | 1.88 | 1.19 | 1.72 | 2.17 |
| 3.65 | 1.08 | 0.80 | 0.90 | 0.71 | 1.46 | 1.34 | 1.72 | 1.05 | 1.53 | 1.98 |
| 3.75 | 1.02 | 0.88 | 0.91 | 0.78 | 1.32 | 1.12 | 1.56 | 1.01 | 1.32 | 1.92 |
| 3.85 | 0.96 | 0.94 | 1.00 | 0.86 | 1.15 | 1.07 | 1.33 | 0.98 | 1.24 | 1.60 |
| 3.95 | 0.91 | 1.02 | 1.01 | 0.94 | 1.15 | 0.94 | 1.21 | 0.83 | 1.08 | 1.33 |
| 4.05 | 0.84 | 1.09 | 1.08 | 1.04 | 0.85 | 0.88 | 0.97 | 0.83 | 0.98 | 1.09 |
| 4.15 | 0.79 | 1.18 | 1.14 | 1.10 | 0.75 | 0.80 | 0.85 | 0.83 | 0.91 | 0.88 |
| 4.25 | 0.78 | 1.24 | 1.19 | 1.21 | 0.78 | 0.82 | 0.80 | 0.79 | 0.85 | 0.83 |
| 4.35 | 0.75 | 1.26 | 1.21 | 1.29 | 0.75 | 0.77 | 0.73 | 0.76 | 0.81 | 0.70 |
| 4.45 | 0.76 | 1.28 | 1.20 | 1.29 | 0.73 | 0.77 | 0.66 | 0.80 | 0.78 | 0.59 |
| 4.55 | 0.77 | 1.29 | 1.22 | 1.33 | 0.69 | 0.77 | 0.66 | 0.83 | 0.79 | 0.63 |
| 4.65 | 0.81 | 1.25 | 1.21 | 1.35 | 0.77 | 0.75 | 0.71 | 0.84 | 0.80 | 0.57 |
| 4.75 | 0.83 | 1.21 | 1.14 | 1.30 | 0.75 | 0.77 | 0.69 | 0.82 | 0.81 | 0.67 |
| 4.85 | 0.88 | 1.17 | 1.11 | 1.26 | 0.78 | 0.80 | 0.73 | 0.89 | 0.82 | 0.67 |
| 4.95 | 0.92 | 1.13 | 1.10 | 1.21 | 0.79 | 0.86 | 0.76 | 0.87 | 0.79 | 0.63 |
| 5.05 | 0.98 | 1.09 | 1.04 | 1.16 | 0.82 | 0.87 | 0.79 | 0.91 | 0.78 | 0.70 |
| 5.15 | 1.01 | 1.03 | 1.03 | 1.09 | 0.84 | 0.92 | 0.84 | 0.94 | 0.93 | 0.76 |
| 5.25 | 1.05 | 1.00 | 1.00 | 1.04 | 0.96 | 0.98 | 0.89 | 0.99 | 0.96 | 0.80 |
| 5.35 | 1.09 | 0.95 | 0.95 | 0.97 | 0.97 | 0.97 | 0.96 | 0.94 | 0.98 | 0.79 |
| 5.45 | 1.09 | 0.91 | 0.93 | 0.94 | 1.04 | 1.00 | 1.01 | 0.95 | 1.03 | 0.93 |
| 5.55 | 1.13 | 0.90 | 0.93 | 0.90 | 1.12 | 1.03 | 1.04 | 1.04 | 1.05 | 1.03 |
| 5.65 | 1.12 | 0.89 | 0.88 | 0.88 | 1.06 | 1.06 | 1.07 | 1.07 | 1.09 | 1.03 |
| 5.75 | 1.12 | 0.86 | 0.91 | 0.85 | 1.19 | 1.09 | 1.13 | 1.09 | 1.11 | 1.11 |
| 5.85 | 1.13 | 0.87 | 0.89 | 0.83 | 1.08 | 1.10 | 1.16 | 1.07 | 1.10 | 1.10 |
| 5.95 | 1.10 | 0.88 | 0.91 | 0.84 | 1.16 | 1.09 | 1.17 | 1.05 | 1.14 | 1.24 |

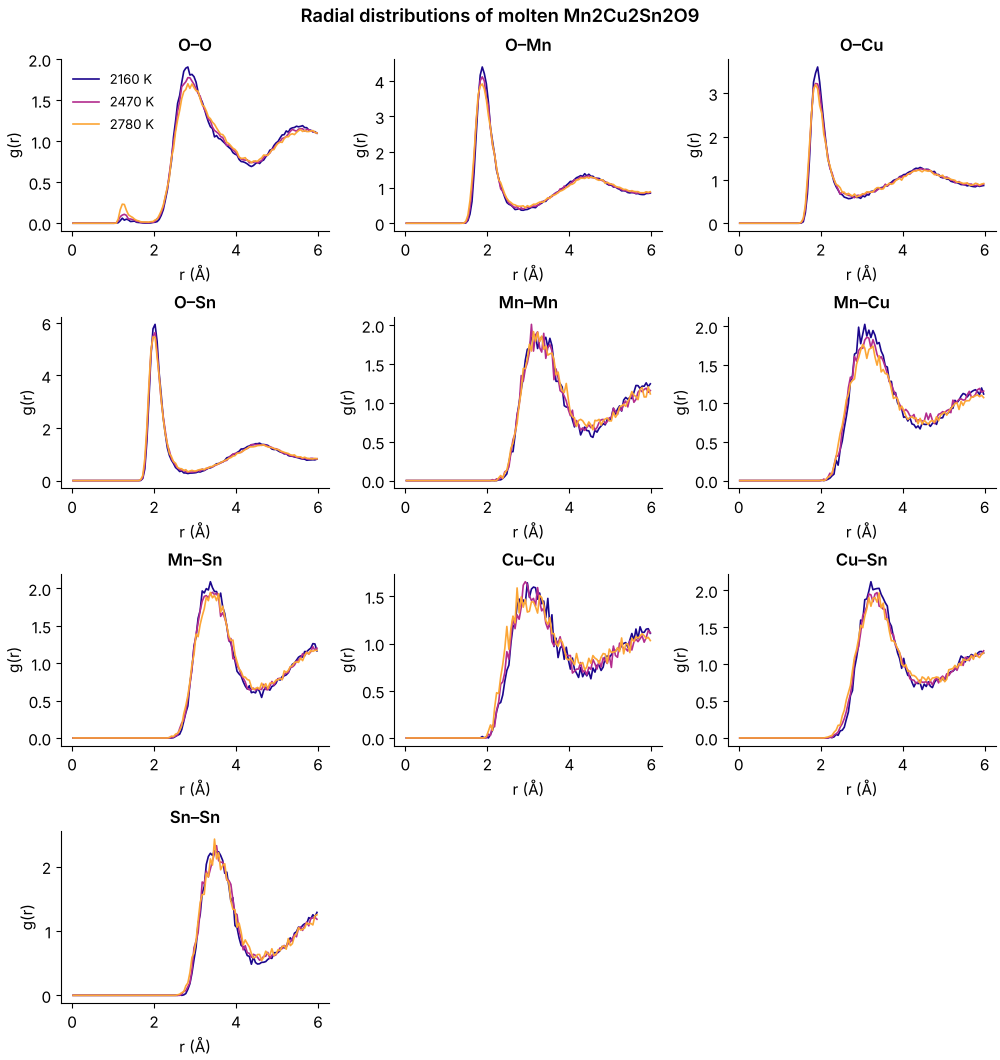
The radial distribution of each pair of elements in molten Mn2Cu2Sn2O9, at 2160, 2470 and 2780 K.

The number of neighbours is the integral of 4πr²ρ g(r) out to the minimum after the first peak, on the finer steps. A peak under 0.8 doesn't count, and a pair is left out unless g(r), smoothed, then falls to under 1 and under 0.6 of the peak within the range gathered.

| T (K) | Pair | Peak (Å) | Height | Minimum (Å) | Of the second round the first | Of the first round the second |
| --- | --- | --- | --- | --- | --- | --- |
| 2160 | O–O | 2.83 | 1.9 | 4.40 | 14.94 | 14.94 |
| 2470 | O–O | 2.83 | 1.8 | 4.45 | 14.80 | 14.80 |
| 2780 | O–O | 2.83 | 1.7 | 4.40 | 13.67 | 13.67 |
| 2160 | O–Mn | 1.88 | 4.4 | 2.90 | 1.16 | 5.24 |
| 2470 | O–Mn | 1.88 | 4.1 | 2.90 | 1.12 | 5.05 |
| 2780 | O–Mn | 1.88 | 3.9 | 2.95 | 1.11 | 4.97 |
| 2160 | O–Cu | 1.93 | 3.6 | 2.70 | 0.92 | 4.15 |
| 2470 | O–Cu | 1.88 | 3.2 | 2.85 | 0.96 | 4.33 |
| 2780 | O–Cu | 1.88 | 3.2 | 2.90 | 0.94 | 4.24 |
| 2160 | O–Sn | 2.02 | 5.9 | 2.85 | 1.23 | 5.55 |
| 2470 | O–Sn | 2.02 | 5.6 | 2.90 | 1.22 | 5.47 |
| 2780 | O–Sn | 1.98 | 5.5 | 2.90 | 1.17 | 5.25 |
| 2160 | Mn–Mn | 3.12 | 1.9 | 4.60 | 3.71 | 3.71 |
| 2470 | Mn–Mn | 3.08 | 2.0 | 4.35 | 3.16 | 3.16 |
| 2780 | Mn–Mn | 3.12 | 1.9 | 4.55 | 3.39 | 3.39 |
| 2160 | Mn–Cu | 3.08 | 2.0 | 4.40 | 3.63 | 3.63 |
| 2470 | Mn–Cu | 3.12 | 1.9 | 4.45 | 3.55 | 3.55 |
| 2780 | Mn–Cu | 3.03 | 1.8 | 4.60 | 3.49 | 3.49 |
| 2160 | Mn–Sn | 3.38 | 2.1 | 4.65 | 3.83 | 3.83 |
| 2470 | Mn–Sn | 3.43 | 1.9 | 4.55 | 3.48 | 3.48 |
| 2780 | Mn–Sn | 3.38 | 1.9 | 4.50 | 3.25 | 3.25 |
| 2160 | Cu–Cu | 2.98 | 1.6 | 4.45 | 3.28 | 3.28 |
| 2470 | Cu–Cu | 2.93 | 1.7 | 4.45 | 3.14 | 3.14 |
| 2780 | Cu–Cu | 2.73 | 1.6 | 4.40 | 2.98 | 2.98 |
| 2160 | Cu–Sn | 3.23 | 2.1 | 4.50 | 3.79 | 3.79 |
| 2470 | Cu–Sn | 3.38 | 2.0 | 4.65 | 3.87 | 3.87 |
| 2780 | Cu–Sn | 3.43 | 2.0 | 4.45 | 3.33 | 3.33 |
| 2160 | Sn–Sn | 3.48 | 2.2 | 4.60 | 3.71 | 3.71 |
| 2470 | Sn–Sn | 3.53 | 2.3 | 4.60 | 3.66 | 3.66 |
| 2780 | Sn–Sn | 3.48 | 2.4 | 4.65 | 3.57 | 3.57 |

The same integral, out to about a covalent bond's length, shows bonds between elements that were given negative nominal charges, which those charges don't allow for. The crystal's are counted for as many atoms. All runs began from one melt, so any beyond the crystal's may have formed while that was made.

| T (K) | Pair | Within (Å) | Bonds in the box |
| --- | --- | --- | --- |
| crystal at rest | O–O | 1.70 | 0.0 |
| 2160 | O–O | 1.70 | 1.8 |
| 2470 | O–O | 1.70 | 3.4 |
| 2780 | O–O | 1.70 | 5.8 |

## Diffusion

The mean squared displacement of O, in Å²:

| Time (ps) | 2160 K | 2470 K | 2780 K |
| --- | --- | --- | --- |
| 0.1 | 0.58 | 0.77 | 0.95 |
| 0.2 | 0.93 | 1.32 | 1.73 |
| 0.3 | 1.23 | 1.84 | 2.45 |
| 0.4 | 1.50 | 2.33 | 3.15 |
| 0.7 | 2.25 | 3.72 | 5.18 |
| 1.2 | 3.48 | 6.00 | 8.48 |
| 1.9 | 5.17 | 9.13 | 13.03 |
| 3.1 | 8.03 | 14.50 | 20.68 |
| 5.0 | 12.60 | 22.97 | 32.86 |
| 7.5 | 18.69 | 34.30 | 49.56 |
| 10.0 | 24.45 | 45.14 | 66.33 |
| 12.5 | 30.39 | 56.63 | 82.69 |
| 15.0 | 36.99 | 68.48 | 99.29 |
| 17.5 | 43.59 | 80.18 | 116.18 |
| 20.0 | 49.48 | 90.81 | 133.15 |

The mean squared displacement of Mn, in Å²:

| Time (ps) | 2160 K | 2470 K | 2780 K |
| --- | --- | --- | --- |
| 0.1 | 0.40 | 0.50 | 0.59 |
| 0.2 | 0.75 | 1.01 | 1.26 |
| 0.3 | 1.03 | 1.46 | 1.87 |
| 0.4 | 1.28 | 1.88 | 2.47 |
| 0.7 | 1.99 | 3.07 | 4.20 |
| 1.2 | 3.17 | 5.06 | 7.00 |
| 1.9 | 4.75 | 7.81 | 10.93 |
| 3.1 | 7.43 | 12.38 | 17.62 |
| 5.0 | 11.52 | 20.03 | 28.75 |
| 7.5 | 16.92 | 30.39 | 43.29 |
| 10.0 | 22.05 | 41.18 | 56.23 |
| 12.5 | 27.50 | 51.75 | 70.05 |
| 15.0 | 32.83 | 62.60 | 85.08 |
| 17.5 | 38.22 | 72.47 | 98.81 |
| 20.0 | 43.87 | 83.70 | 116.98 |

The mean squared displacement of Cu, in Å²:

| Time (ps) | 2160 K | 2470 K | 2780 K |
| --- | --- | --- | --- |
| 0.1 | 0.51 | 0.62 | 0.72 |
| 0.2 | 1.13 | 1.49 | 1.80 |
| 0.3 | 1.60 | 2.25 | 2.80 |
| 0.4 | 2.00 | 2.95 | 3.74 |
| 0.7 | 3.06 | 4.92 | 6.52 |
| 1.2 | 4.70 | 8.12 | 11.03 |
| 1.9 | 7.00 | 12.44 | 17.19 |
| 3.1 | 10.98 | 19.68 | 27.59 |
| 5.0 | 17.27 | 30.98 | 44.09 |
| 7.5 | 25.83 | 46.40 | 65.72 |
| 10.0 | 33.81 | 63.42 | 87.40 |
| 12.5 | 41.07 | 82.28 | 110.83 |
| 15.0 | 48.58 | 99.03 | 135.47 |
| 17.5 | 56.02 | 115.14 | 159.62 |
| 20.0 | 62.24 | 133.26 | 184.01 |

The mean squared displacement of Sn, in Å²:

| Time (ps) | 2160 K | 2470 K | 2780 K |
| --- | --- | --- | --- |
| 0.1 | 0.24 | 0.29 | 0.33 |
| 0.2 | 0.47 | 0.62 | 0.76 |
| 0.3 | 0.65 | 0.91 | 1.16 |
| 0.4 | 0.80 | 1.18 | 1.54 |
| 0.7 | 1.23 | 1.97 | 2.64 |
| 1.2 | 1.93 | 3.28 | 4.43 |
| 1.9 | 2.86 | 5.09 | 6.87 |
| 3.1 | 4.33 | 8.35 | 11.08 |
| 5.0 | 6.73 | 13.76 | 18.03 |
| 7.5 | 10.12 | 20.80 | 27.31 |
| 10.0 | 13.45 | 27.72 | 36.41 |
| 12.5 | 17.01 | 35.02 | 45.16 |
| 15.0 | 20.55 | 42.59 | 54.48 |
| 17.5 | 24.42 | 49.54 | 64.67 |
| 20.0 | 28.03 | 56.87 | 73.75 |

D is a sixth of the slope between a tenth and four tenths of the run, with an error from resampling the atoms. The table has it in 10⁻⁵ cm²/s, which is a tenth of an Å²/ps.

| Element | 2160 K | 2470 K | 2780 K |
| --- | --- | --- | --- |
| O | 4.12 ± 0.19 | 7.59 ± 0.35 | 11.12 ± 0.52 |
| Mn | 3.58 ± 0.36 | 7.06 ± 0.61 | 9.63 ± 0.80 |
| Cu | 5.00 ± 0.41 | 11.43 ± 0.93 | 15.61 ± 1.53 |
| Sn | 2.37 ± 0.22 | 4.80 ± 0.42 | 6.19 ± 0.53 |

No ionic conductivity is given for a run that isn't fluid, or in which 3% of the anions or more are bonded to one another.

## Ionic conductivity

If the ions moved independently with their nominal charges, σ would be Σ N q² D / (V kT), which is 16.02 S/cm when q is in e, D in Å²/ps, V in Å³ and kT in eV. At 2160 K that is 16.02 × (216 × 2² × 0.4119 + 48 × 4² × 0.3582 + 48 × 1² × 0.5001 + 48 × 4² × 0.2371)/(4836 × 0.1861) = 14.90 S/cm. Ions that are bound in a complex move together and carry less. So the second value uses the growth of the squared total dipole, Σ q r, between 1 and 3 ps, in the place of 6 t Σ N q² D. Its error is from five blocks.

| T (K) | Independent (S/cm) | Dipole's growth over 6 t V (e²/Å ps) | Together (S/cm) |
| --- | --- | --- | --- |
| 2160 | 14.90 ± 0.65 | 1.17e-1 ± 2.86e-2 | 10.03 ± 2.46 |

## Viscosity

The viscosity is V/kT times the integral of a shear stress's correlation with itself. Five independent shear stresses were followed, each in two halves of the run, and the error is the standard error of those ten. The table has the integral in mPa s against its upper limit.

| Limit (ps) | 2160 K | 2470 K | 2780 K |
| --- | --- | --- | --- |
| 0.2 | 3.24 ± 0.17 | 2.43 ± 0.12 | 1.83 ± 0.10 |
| 0.4 | 4.17 ± 0.36 | 3.08 ± 0.23 | 2.15 ± 0.18 |
| 0.6 | 4.59 ± 0.53 | 3.21 ± 0.31 | 2.37 ± 0.29 |
| 0.8 | 4.63 ± 0.69 | 3.26 ± 0.30 | 2.38 ± 0.31 |
| 1.0 | 4.92 ± 0.80 | 3.30 ± 0.26 | 2.37 ± 0.33 |
| 1.2 | 5.34 ± 0.91 | 3.34 ± 0.34 | 2.39 ± 0.34 |
| 1.4 | 5.44 ± 1.01 | 3.29 ± 0.40 | 2.44 ± 0.40 |
| 1.6 | 5.56 ± 1.07 | 3.27 ± 0.43 | 2.40 ± 0.43 |
| 1.8 | 5.58 ± 1.12 | 3.17 ± 0.48 | 2.38 ± 0.44 |
| 2.0 | 5.46 ± 1.16 | 3.16 ± 0.48 | 2.35 ± 0.43 |
| 2.2 | 5.45 ± 1.18 | 3.17 ± 0.52 | 2.34 ± 0.38 |
| 2.4 | 5.35 ± 1.20 | 3.12 ± 0.53 | 2.21 ± 0.35 |
| 2.6 | 5.18 ± 1.24 | 3.13 ± 0.49 | 2.08 ± 0.36 |
| 2.8 | 4.91 ± 1.32 | 3.18 ± 0.49 | 1.99 ± 0.38 |
| 3.0 | 4.68 ± 1.34 | 3.23 ± 0.46 | 1.75 ± 0.40 |
| 3.2 | 4.37 ± 1.37 | 3.35 ± 0.44 | 1.74 ± 0.43 |
| 3.4 | 4.26 ± 1.35 | 3.33 ± 0.42 | 1.73 ± 0.44 |
| 3.6 | 3.98 ± 1.31 | 3.36 ± 0.46 | 1.66 ± 0.48 |
| 3.8 | 3.71 ± 1.26 | 3.13 ± 0.48 | 1.54 ± 0.47 |
| 4.0 | 3.66 ± 1.20 | 3.14 ± 0.51 | 1.52 ± 0.47 |

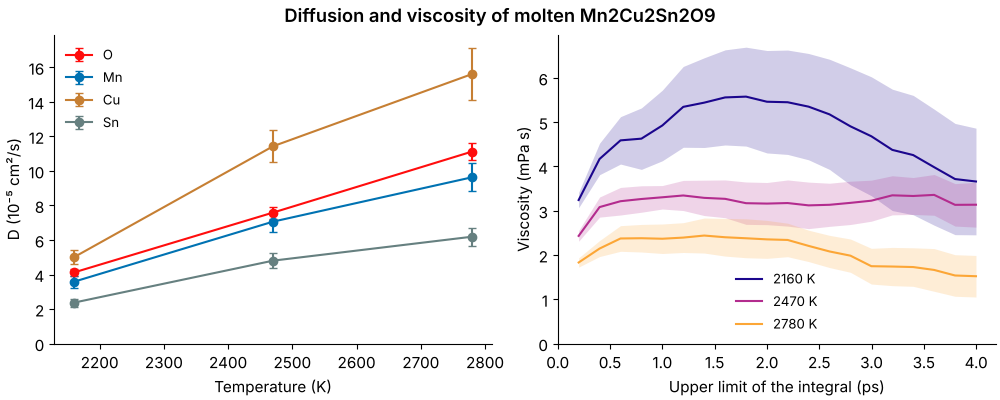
Each element's diffusion coefficient in molten Mn2Cu2Sn2O9 against temperature (left), and the Green–Kubo integral of its shear stress with its standard error (right). Its noise grows with the limit, so a viscosity is read from the first stretch that rises by under 15%, if there is one, and leaves out any later drift.

Noise grows with the limit, so the value taken is the mean over the first stretch, from 0.6, 1, 1.4 or 2 ps to twice that, in which the integral rises by under 15%. Half that stretch's change is added to its error in quadrature. Failing such a stretch the last is used, and gives only a lower limit if the rise is larger than the error. At 2160 K it is 5.38 ± 1.05 mPa s, from 1 to 2 ps. At 2470 K it is 3.28 ± 0.31 mPa s, from 0.6 to 1.2 ps. At 2780 K it is 2.38 ± 0.32 mPa s, from 0.6 to 1.2 ps.
